# Work function: Sr3Y13Al4, polymorph F2

The slabs' levels are VASP's, in r²SCAN+rVV10.

Sr3Y13Al4 is treated as an alloy, with no charges.

## Set-up

The slabs are cut from F2-1, the ordering of polymorph F2 that stands for the most weight at 300 K, 97%. The slabs are those of the surface energies, with the same indices.

As it is calculated here, without spin or U, the crystal is a metal, so it has a work function and no band edges. That is the energy from the Fermi level to the vacuum just outside a face.

## The (001) face

The slab has 20 atoms in 1 repeat of the crystal, and as cut is 24.8 Å thick. No thicker one was run in DFT.

This is VASP's electrostatic energy of an electron, averaged over planes, on the slab's own zero. Each pair is a height above the slab's middle in Å and the energy in eV.

```
−19.58 4.006; −19.08 4.005; −18.58 4.004; −18.08 4.002; −17.58 3.999; −17.08 3.995; −16.58 3.987; −16.08 3.971; −15.58 3.934; −15.08 3.853; −14.58 3.673; −14.08 3.289; −13.58 2.484; −13.08 0.522; −12.58 −2.268; −12.08 −2.467; −11.58 −0.183; −11.08 0.409; −10.58 −0.903; −10.08 −2.461; −9.58 −2.737; −9.08 −1.768; −8.58 −2.182; −8.08 −4.725; −7.58 −3.409; −7.08 −1.585; −6.58 −1.609; −6.08 −1.590; −5.58 −1.571; −5.08 −1.758; −4.58 −1.553; −4.08 −2.361; −3.58 −4.490; −3.08 −2.728; −2.58 −1.300; −2.08 −2.341; −1.58 −2.858; −1.08 −1.614; −0.58 −0.089; −0.08 0.167; 0.42 −1.011; 0.92 −2.618; 1.42 −2.726; 1.92 −1.577; 2.42 −1.843; 2.92 −4.219; 3.42 −3.071; 3.92 −1.649; 4.42 −1.931; 4.92 −1.838; 5.42 −1.373; 5.92 −1.346; 6.42 −1.463; 6.92 −3.065; 7.42 −5.033; 7.92 −2.407; 8.42 −0.991; 8.92 −1.487; 9.42 −2.847; 9.92 −3.757; 10.42 −2.304; 10.92 0.121; 11.42 −0.383; 11.92 −2.790; 12.42 −2.733; 12.92 0.107; 13.42 2.281; 13.92 3.199; 14.42 3.640; 14.92 3.849; 15.42 3.945; 15.92 3.988; 16.42 4.008; 16.92 4.018; 17.42 4.023; 17.92 4.027; 18.42 4.029; 18.92 4.031; 19.42 4.032
```

The vacuum level, read 1.5 Å from the cell's edge, is 4.004 eV below the slab and 4.030 above it. It changes by 0.003 eV over the next 0.7 Å inward.

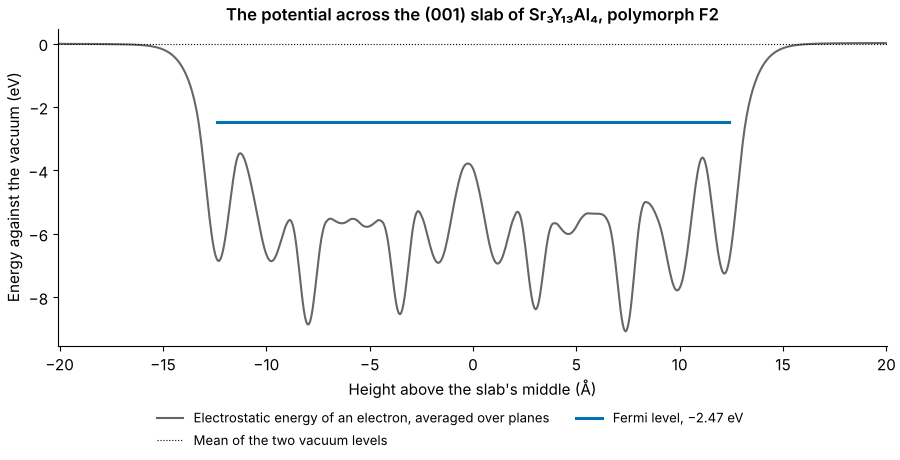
The potential across the (001) slab in r²SCAN+rVV10, with its Fermi level.

```
 E-fermi :   1.5486     XC(G=0):  -7.0752     alpha+bet : -6.6922
```

The slab's Fermi level is 1.549 eV, so its work function is 2.45 and 2.48 eV below and above.

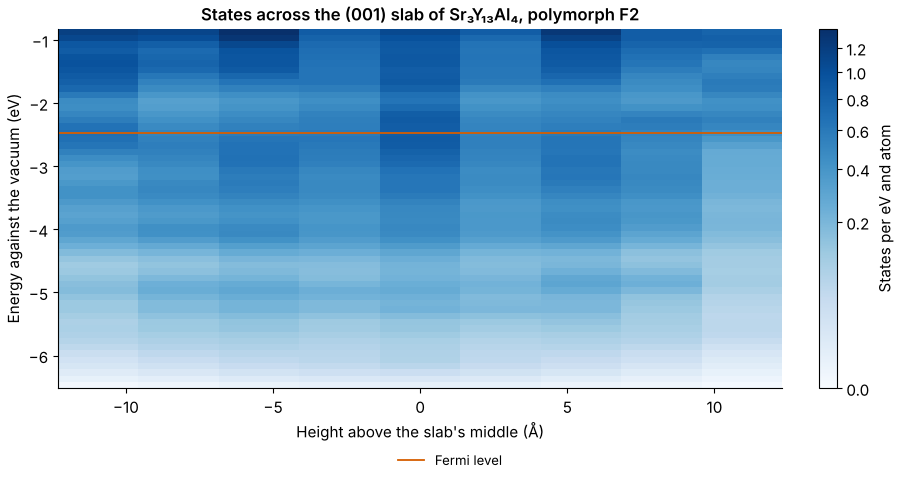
The density of states in slices across the (001) slab in r²SCAN+rVV10, counting only what lies within the atoms' spheres, with each atom shared between its two nearest slices. It comes from a 14×8×1 mesh with each level broadened by a Gaussian of 0.1 eV, so edges are blurred and a wide band can show false dips. The colour scale is stretched at its low end, so that faint states show.

## The (312) face

The slab has 80 atoms in 4 repeats of the crystal, and as cut is 8.9 Å thick. No thicker one was run in DFT.

This is VASP's electrostatic energy of an electron, averaged over planes, on the slab's own zero. Each pair is a height above the slab's middle in Å and the energy in eV.

```
−11.67 3.159; −11.17 3.159; −10.67 3.159; −10.17 3.159; −9.67 3.158; −9.17 3.157; −8.67 3.154; −8.17 3.146; −7.67 3.122; −7.17 3.058; −6.67 2.891; −6.17 2.471; −5.67 1.454; −5.17 −0.950; −4.67 −5.021; −4.17 −7.657; −3.67 −5.351; −3.17 −1.544; −2.67 −0.181; −2.17 −2.584; −1.67 −6.621; −1.17 −6.849; −0.67 −2.988; −0.17 −0.219; 0.33 −1.189; 0.83 −5.060; 1.33 −7.454; 1.83 −4.761; 2.33 −1.032; 2.83 −0.527; 3.33 −3.265; 3.83 −6.864; 4.33 −6.660; 4.83 −2.932; 5.33 0.388; 5.83 2.011; 6.33 2.688; 6.83 2.967; 7.33 3.077; 7.83 3.119; 8.33 3.135; 8.83 3.140; 9.33 3.142; 9.83 3.143; 10.33 3.143; 10.83 3.143; 11.33 3.143; 11.83 3.143
```

The vacuum level, read 1.5 Å from the cell's edge, is 3.159 eV below the slab and 3.143 above it. It changes by 0.000 eV over the next 0.7 Å inward.

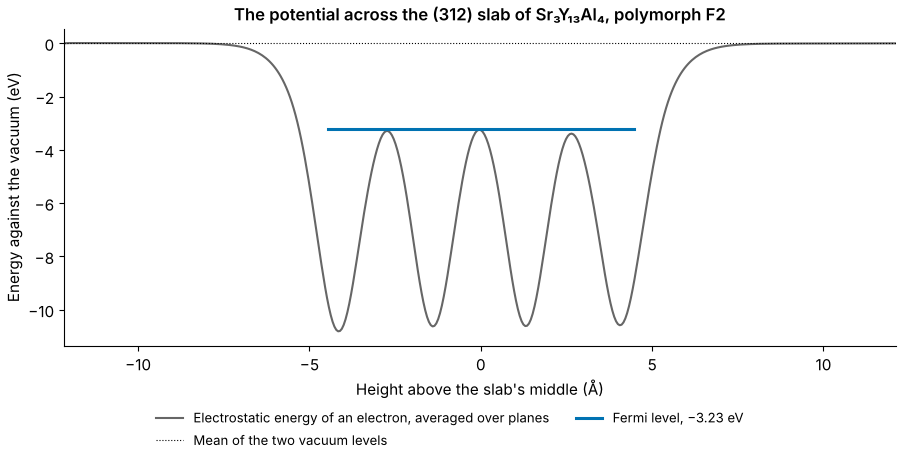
The potential across the (312) slab in r²SCAN+rVV10, with its Fermi level.

```
 E-fermi :  -0.0753     XC(G=0):  -5.1377     alpha+bet : -4.5125
```

The slab's Fermi level is −0.075 eV, so its work function is 3.23 and 3.22 eV below and above.

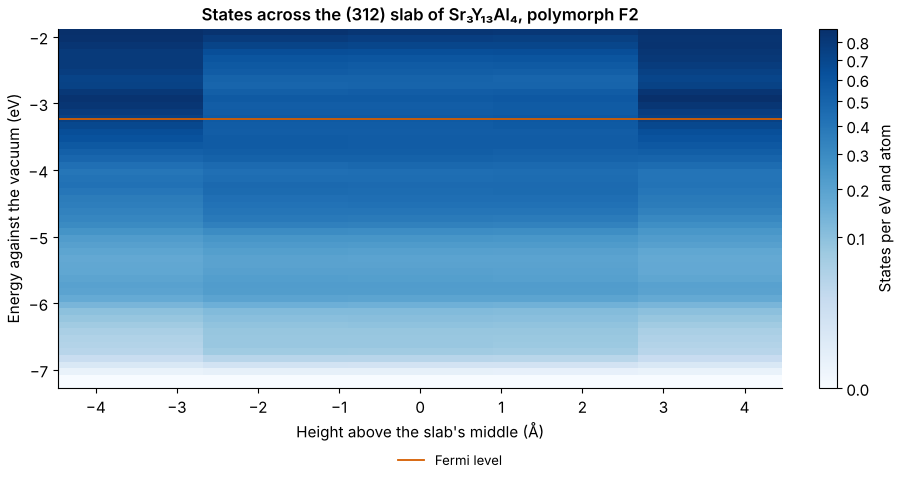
The density of states in slices across the (312) slab in r²SCAN+rVV10, counting only what lies within the atoms' spheres, with each atom shared between its two nearest slices. It comes from a 4×2×1 mesh with each level broadened by a Gaussian of 0.1 eV, so edges are blurred and a wide band can show false dips. The colour scale is stretched at its low end, so that faint states show.

## The (1 1 −6) face

The slab has 80 atoms in 4 repeats of the crystal, and as cut is 11.2 Å thick. No thicker one was run in DFT.

This is VASP's electrostatic energy of an electron, averaged over planes, on the slab's own zero. Each pair is a height above the slab's middle in Å and the energy in eV.

```
−12.78 2.977; −12.28 2.977; −11.78 2.976; −11.28 2.976; −10.78 2.976; −10.28 2.975; −9.78 2.973; −9.28 2.968; −8.78 2.955; −8.28 2.918; −7.78 2.821; −7.28 2.575; −6.78 1.972; −6.28 0.553; −5.78 −1.899; −5.28 −4.099; −4.78 −3.690; −4.28 −1.957; −3.78 −2.007; −3.28 −4.162; −2.78 −5.903; −2.28 −5.367; −1.78 −2.969; −1.28 −1.227; −0.78 −2.303; −0.28 −4.964; 0.22 −6.126; 0.72 −4.619; 1.22 −2.128; 1.72 −1.310; 2.22 −3.260; 2.72 −5.641; 3.22 −5.993; 3.72 −4.110; 4.22 −1.948; 4.72 −1.191; 5.22 −1.272; 5.72 −0.409; 6.22 1.004; 6.72 2.090; 7.22 2.584; 7.72 2.791; 8.22 2.876; 8.72 2.910; 9.22 2.922; 9.72 2.927; 10.22 2.929; 10.72 2.929; 11.22 2.929; 11.72 2.929; 12.22 2.929; 12.72 2.929
```

The vacuum level, read 1.5 Å from the cell's edge, is 2.976 eV below the slab and 2.929 above it. It changes by 0.000 eV over the next 0.7 Å inward.

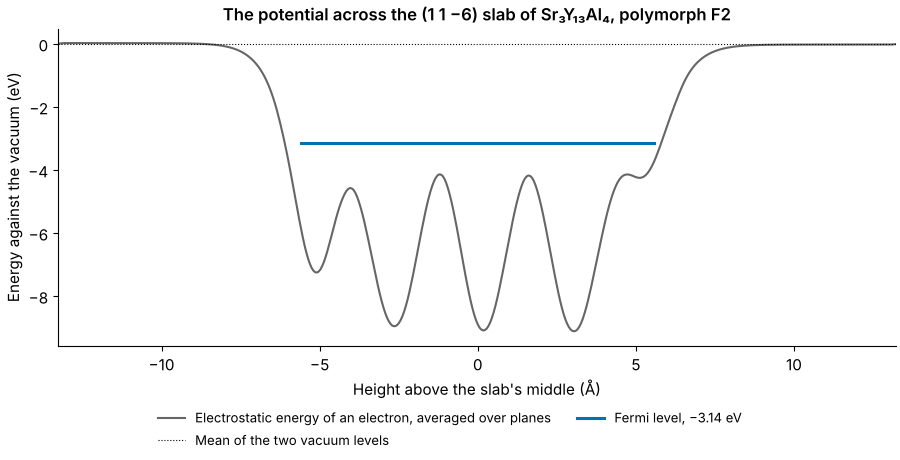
The potential across the (1 1 −6) slab in r²SCAN+rVV10, with its Fermi level.

At each point of the relaxation the driver returned the mean vacuum level and the Fermi level, in eV.

| Point | Vacuum | Fermi level | Difference |
| --- | --- | --- | --- |
| 1 | 2.950 | −0.186 | 3.136 |
| 2 | 2.953 | −0.188 | 3.141 |

```
 E-fermi :  -0.1877     XC(G=0):  -4.9087     alpha+bet : -4.3032
```

The slab's Fermi level is −0.188 eV, so its work function is 3.16 and 3.12 eV below and above.

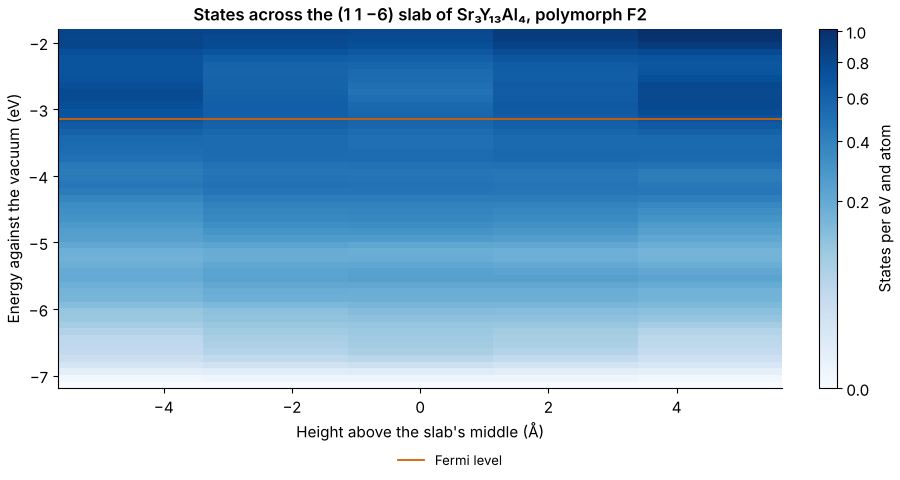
The density of states in slices across the (1 1 −6) slab in r²SCAN+rVV10, counting only what lies within the atoms' spheres, with each atom shared between its two nearest slices. It comes from a 5×1×1 mesh with each level broadened by a Gaussian of 0.1 eV, so edges are blurred and a wide band can show false dips. The colour scale is stretched at its low end, so that faint states show.

To test the mesh, the starting geometry of (1 1 −6) is run on 5×1×1 and on 7×2×1. The Fermi level and the planar averages, on each in turn:

```
 E-fermi :  -0.1861     XC(G=0):  -4.8897     alpha+bet : -4.3032

−11.78 2.972; −10.28 2.971; −8.78 2.953; −7.28 2.598; −5.78 −1.754; −4.28 −2.063; −2.78 −5.935; −1.28 −1.260; 0.22 −6.118; 1.72 −1.365; 3.22 −5.928; 4.72 −1.281; 6.22 1.084; 7.72 2.796; 9.22 2.921; 10.72 2.927; 12.22 2.927

 E-fermi :  -0.1865     XC(G=0):  -4.8925     alpha+bet : -4.3032

−11.78 2.972; −10.28 2.971; −8.78 2.952; −7.28 2.596; −5.78 −1.757; −4.28 −2.066; −2.78 −5.936; −1.28 −1.260; 0.22 −6.118; 1.72 −1.366; 3.22 −5.929; 4.72 −1.279; 6.22 1.086; 7.72 2.799; 9.22 2.923; 10.72 2.930; 12.22 2.930
```

The work function is 2.950 − (−0.186) = 3.136 eV on the first, and 2.951 − (−0.186) = 3.137 on the second.

## Result and limits

In r²SCAN+rVV10 the work function is 2.45 and 2.48 eV on the two sides of (001), 3.23 and 3.22 eV on the two sides of (312) and 3.16 and 3.12 eV on the two sides of (1 1 −6). On (1 1 −6) a finer mesh changes it by 0.00 eV. Where a face was relaxed in DFT, its error bar adds that to its last step's change in quadrature, and leaves out the slab's thickness and the functional. The faces are clean and in vacuum. Water, adsorbates or another termination add dipoles, which would move these levels. Spin–orbit coupling is left out. (001) is at PET-MAD's geometry, and has no error bar. (312) is at PET-MAD's geometry, and has no error bar.
